# Isotope shifts of the vibrations: Fe5Ni4O2F14, polymorph F1

The nominal charges in Fe5Ni4O2F14 are Fe +2, Ni +2, O -2 and F -1.

## Ordering F1-420 (P1)

It stands for 56% of the polymorph at 300 K. Its modes are its own, so what follows isn't averaged with other orderings.

The modes are from r²SCAN+rVV10 with a Hubbard U of 2.67 eV on Fe and 3.56 eV on Ni, in our DFT code. The log of the vibrations tells of the spins and the U.

Changing an isotope changes the masses and leaves the force constants alone, so the shifts show which atoms each line belongs to. The dynamical matrix was built again from the force constants that were calculated for the vibrations at Γ, with each of the elements below in turn given another mass, and modes were paired by the overlap of their eigenvectors. A star marks a pair whose squared overlap is under 0.7, where the new mass mixes neighbouring modes and the shift means little. The masses are physical constants.

| Element | Usual mass (amu) | Substituted mass (amu) |
| --- | --- | --- |
| Ni | 58.693 | 61.928 |
| Fe | 55.845 | 56.935 |
| O | 15.999 | 17.999 |

| cm⁻¹ | Symmetry | Ni's share (%), and shift with ⁶²Ni (cm⁻¹) | Fe's share (%), and shift with ⁵⁷Fe (cm⁻¹) | O's share (%), and shift with ¹⁸O (cm⁻¹) |
| --- | --- | --- | --- | --- |
| 42.4 | A | 34, -0.39 | 31, -0.13 | 5, -0.14 |
| 51.1 | A | 22, -0.31 | 40, -0.20 | 1, -0.02 |
| 64.2 | A | 28, -0.49 | 30, -0.19 | 2, -0.07 |
| 69.9 | A | 29, -0.55 | 31, -0.21 | 7, -0.28 |
| 75.2 | A | 24, -0.50 | 25, -0.18 | 3, -0.16 |
| 83.3 | A | 22, -0.53 | 23, -0.18 | 1, -0.05 |
| 87.3 | A | 21, -0.49 | 21, -0.18 | 1, -0.05 |
| 95.6 | A | 9, -0.24 | 33, -0.31 | 0, -0.02 |
| 98.2 | A | 14, -0.38 | 42, -0.40 | 1, -0.04 |
| 103.4 | A | 9, -0.33 | 24, -0.28 | 1, -0.07 |
| 103.8 | A | 13, -0.31 | 29, -0.26 | 0, -0.02 |
| 107.9 | A | 19, -0.55 | 17, -0.18 | 2, -0.11 |
| 111.4 | A | 12, -0.38 | 33, -0.37 | 0, -0.03 |
| 113.6 | A | 15, -0.46 | 19, -0.21 | 0, -0.02 |
| 115.6 | A | 11, -0.34 | 26, -0.28 | 0, -0.03 |
| 117.3 | A | 15, -0.49 | 18, -0.21 | 1, -0.04 |
| 123.4 | A | 21, -0.74 | 39, -0.47 | 0, -0.04 |
| 124.8 | A | 22, -0.78 | 35, -0.44 | 0, -0.02 |
| 125.4 | A | 18, -0.62 | 53, -0.62 | 1, -0.07 |
| 127.6 | A | 25, -0.87 | 49, -0.61 | 1, -0.06 |
| 130.2 | A | 25, -0.87 | 48, -0.61 | 1, -0.05 |
| 138.8 | A | 26, -0.99 | 48, -0.65 | 0, -0.05 |
| 141.2 | A | 23, -0.88 | 45, -0.62 | 4, -0.35 |
| 145.2 | A | 10, -0.41 | 16, -0.23 | 0, -0.03 |
| 147.5 | A | 5, -0.22 | 11, -0.15 | 1, -0.08 |
| 152.6 | A | 18, -0.87 | 45, -0.71 | 0, -0.04 |
| 153.8 | A | 16, -0.69 | 30, -0.45 | 1, -0.06 |
| 155.3 | A | 26, -1.14 | 21, -0.34* | 1, -0.14 |
| 155.6 | A | 22, -0.87 | 41, -0.57* | 1, -0.10 |
| 158.2 | A | 23, -1.00 | 38, -0.58 | 1, -0.08 |
| 161.8 | A | 32, -1.52 | 33, -0.53 | 3, -0.30 |
| 162.9 | A | 17, -0.65* | 38, -0.58 | 1, -0.07 |
| 163.0 | A | 25, -1.22* | 32, -0.50 | 4, -0.48 |
| 165.6 | A | 26, -1.10 | 29, -0.49 | 3, -0.27 |
| 167.1 | A | 50, -2.22 | 16, -0.25 | 8, -0.79 |
| 169.6 | A | 13, -0.62 | 25, -0.39 | 0, -0.05 |
| 172.9 | A | 20, -1.05 | 25, -0.46 | 2, -0.23 |
| 173.6 | A | 27, -1.33 | 26, -0.42 | 2, -0.16 |
| 175.5 | A | 23, -1.09 | 44, -0.73 | 1, -0.10 |
| 177.3 | A | 39, -1.87 | 28, -0.48 | 3, -0.32 |
| 178.2 | A | 25, -1.03 | 31, -0.54 | 1, -0.11 |
| 180.8 | A | 12, -0.59 | 44, -0.75 | 1, -0.08 |
| 182.2 | A | 22, -1.06 | 38, -0.65 | 1, -0.15 |
| 184.7 | A | 22, -1.14 | 43, -0.76 | 1, -0.15 |
| 187.8 | A | 19, -1.21 | 22, -0.40 | 0, -0.06 |
| 189.8 | A | 35, -1.39 | 25, -0.44 | 2, -0.23 |
| 195.3 | A | 22, -1.24 | 24, -0.45 | 1, -0.13 |
| 197.7 | A | 14, -0.68 | 25, -0.47 | 0, -0.04 |
| 201.3 | A | 12, -0.78* | 25, -0.51 | 0, -0.02 |
| 201.6 | A | 14, -0.59* | 20, -0.37 | 0, -0.04 |
| 205.0 | A | 18, -1.04 | 20, -0.40 | 0, -0.05 |
| 206.9 | A | 29, -1.50 | 24, -0.46 | 0, -0.07 |
| 210.2 | A | 15, -0.83 | 28, -0.57 | 0, -0.03 |
| 218.9 | A | 19, -0.56* | 10, -0.21 | 1, -0.10 |
| 219.3 | A | 28, -2.16* | 11, -0.22 | 0, -0.04 |
| 227.3 | A | 31, -1.97 | 30, -0.66 | 1, -0.11 |
| 229.5 | A | 14, -0.80 | 29, -0.65 | 2, -0.36 |
| 235.5 | A | 11, -0.67 | 9, -0.19 | 0, -0.06 |
| 238.6 | A | 19, -1.34 | 19, -0.43 | 2, -0.27 |
| 241.9 | A | 18, -1.18 | 22, -0.52 | 2, -0.40 |
| 244.1 | A | 21, -1.41 | 7, -0.18 | 3, -0.53 |
| 245.7 | A | 17, -1.14 | 12, -0.28 | 5, -0.77 |
| 247.9 | A | 29, -1.89 | 14, -0.33 | 2, -0.28 |
| 254.0 | A | 11, -0.90 | 3, -0.09 | 10, -1.56 |
| 254.8 | A | 18, -1.09 | 25, -0.64 | 5, -0.75 |
| 257.0 | A | 11, -0.72 | 13, -0.32 | 7, -1.11 |
| 260.8 | A | 36, -2.52 | 39, -0.97 | 0, -0.07 |
| 265.8 | A | 27, -1.98 | 26, -0.68 | 3, -0.56 |
| 267.2 | A | 23, -1.64 | 31, -0.80 | 1, -0.13 |
| 268.9 | A | 30, -2.17 | 28, -0.70 | 1, -0.28 |
| 270.4 | A | 15, -1.34 | 24, -0.65 | 1, -0.27 |
| 271.3 | A | 22, -1.57 | 23, -0.58 | 4, -0.52 |
| 274.2 | A | 35, -2.56 | 40, -1.05 | 1, -0.15 |
| 275.9 | A | 15, -0.96 | 32, -0.90 | 1, -0.19 |
| 277.8 | A | 18, -1.30 | 18, -0.44 | 0, -0.03 |
| 280.8 | A | 15, -1.52 | 17, -0.55 | 0, -0.04 |
| 283.9 | A | 28, -1.95 | 33, -0.88 | 1, -0.09 |
| 284.0 | A | 12, -0.98 | 27, -0.73 | 2, -0.37 |
| 285.6 | A | 2, -0.13 | 5, -0.13 | 0, -0.02 |
| 288.7 | A | 13, -1.08 | 25, -0.71 | 1, -0.16 |
| 289.4 | A | 15, -0.99 | 17, -0.43 | 3, -0.55 |
| 294.1 | A | 11, -0.88 | 16, -0.50 | 1, -0.33 |
| 295.4 | A | 11, -0.69 | 20, -0.49 | 3, -0.60 |
| 298.7 | A | 26, -2.07 | 24, -0.70 | 6, -1.17 |
| 304.1 | A | 17, -1.39 | 20, -0.57 | 7, -1.44 |
| 307.8 | A | 25, -1.94 | 27, -1.10* | 4, -1.19* |
| 308.1 | A | 30, -2.41 | 34, -0.72* | 3, -0.35* |
| 314.0 | A | 20, -1.80 | 25, -0.79 | 3, -0.75 |
| 317.7 | A | 21, -1.78 | 15, -0.45 | 13, -2.52 |
| 319.4 | A | 20, -1.50 | 25, -0.70 | 2, -0.45 |
| 324.7 | A | 20, -2.00 | 13, -0.42 | 4, -1.71* |
| 325.9 | A | 19, -1.38 | 16, -0.46 | 6, -0.69* |
| 328.0 | A | 6, -0.44 | 25, -0.78 | 1, -0.11 |
| 332.2 | A | 11, -0.88 | 19, -0.58 | 1, -0.17 |
| 337.3 | A | 7, -0.58 | 21, -0.65 | 0, -0.09 |
| 343.3 | A | 7, -0.66 | 22, -0.73 | 2, -0.66 |
| 345.3 | A | 6, -0.64 | 16, -0.52 | 3, -0.78 |
| 348.6 | A | 11, -1.02 | 11, -0.37 | 5, -1.32 |
| 351.4 | A | 10, -0.83 | 9, -0.30 | 1, -0.38 |
| 353.7 | A | 6, -0.59 | 10, -0.34 | 3, 0.02* |
| 355.1 | A | 12, -1.06 | 11, -0.36 | 8, -0.05* |
| 356.1 | A | 12, -1.13 | 10, -0.33 | 0, -0.05 |
| 356.9 | A | 7, -0.57 | 13, -0.44 | 3, 0.11 |
| 360.0 | A | 16, -1.52 | 8, -0.27 | 24, -8.20* |
| 360.8 | A | 5, -0.45 | 15, -0.52 | 0, -0.10 |
| 365.9 | A | 23, -2.16 | 6, -0.22 | 2, -1.55* |
| 369.1 | A | 9, -1.07 | 5, -0.19 | 4, -2.76* |
| 370.4 | A | 18, -1.42 | 6, -0.20 | 1, 0.04 |
| 373.0 | A | 13, -1.21 | 6, -0.22 | 18, -4.29* |
| 375.9 | A | 14, -1.34 | 7, -0.24 | 12, -3.12* |
| 378.5 | A | 12, -1.13 | 12, -0.43 | 2, -1.16* |
| 383.5 | A | 7, -0.73 | 7, -0.27 | 21, -4.95* |
| 386.6 | A | 5, -0.40 | 7, -0.26 | 8, -2.03 |
| 386.9 | A | 10, -1.03 | 6, -0.21 | 27, -6.64* |
| 392.9 | A | 9, -0.85 | 8, -0.29 | 4, -2.06* |
| 396.6 | A | 8, -0.83 | 8, -0.31 | 7, -2.58* |
| 397.6 | A | 8, -0.81 | 6, -0.22 | 29, -7.31* |
| 399.4 | A | 8, -0.81 | 7, -0.25 | 19, -2.01* |
| 406.2 | A | 7, -0.72 | 6, -0.25 | 29, -6.11* |
| 410.6 | A | 8, -0.86 | 5, -0.21 | 14, -3.36 |
| 414.6 | A | 10, -1.04 | 8, -0.31 | 6, -2.33 |
| 418.2 | A | 4, -0.44 | 4, -0.17 | 5, -1.49 |
| 423.5 | A | 9, -0.98 | 8, -0.34 | 14, -5.18* |
| 424.0 | A | 7, -0.81 | 8, -0.31 | 10, 0.10* |
| 429.4 | A | 7, -0.80 | 6, -0.23 | 11, -2.00 |
| 432.3 | A | 16, -1.71 | 3, -0.11 | 54, -12.89* |
| 434.4 | A | 5, -0.52 | 8, -0.34 | 6, -1.10 |
| 441.5 | A | 5, -0.58 | 8, -0.32 | 40, -10.25 |
| 452.7 | A | 11, -1.31 | 3, -0.15 | 61, -14.85 |
| 455.0 | A | 7, -0.82 | 7, -0.30 | 11, -4.18* |
| 458.9 | A | 5, -0.59 | 7, -0.29 | 9, -0.77* |
| 462.2 | A | 7, -0.81 | 3, -0.15 | 17, -6.91* |
| 466.1 | A | 5, -0.59 | 6, -0.26 | 26, -5.35* |
| 469.7 | A | 4, -0.51 | 5, -0.23 | 10, -2.33* |
| 473.3 | A | 6, -0.67 | 4, -0.16 | 20, -2.47* |
| 477.5 | A | 6, -0.68 | 2, -0.09 | 32, -15.26* |
| 482.0 | A | 3, -0.38 | 5, -0.23 | 37, -4.40* |
| 487.9 | A | 2, -0.23 | 8, -0.35 | 64, -13.05* |
| 514.2 | A | 1, -0.10 | 1, -0.07 | 0, -0.17 |
| 517.2 | A | 2, -0.23 | 5, -0.25 | 1, -0.86 |
| 520.8 | A | 3, -0.47 | 8, -0.42 | 1, -1.02 |
| 526.5 | A | 8, -1.04 | 11, -0.56 | 2, 0.25 |
| 531.4 | A | 5, -1.02 | 9, -0.60 | 34, 0.34* |
| 531.8 | A | 5, -0.29 | 6, -0.15 | 48, -24.51* |
| 549.1 | A | 2, -0.25 | 6, -0.30 | 85, -25.90* |
| 560.9 | A | 9, -1.31 | 6, -0.34 | 68, -21.76 |
| 584.0 | A | 2, -0.31 | 6, -0.32 | 84, -26.66 |

For a small change of mass, or a mode that the element dominates, and unless the mode mixes with a near one of its own symmetry, a shift is close to ω[√(1 − s(1 − m/m′)) − 1], where m and m′ are the two masses and s is the element's share of the kinetic energy. That is exact for a diatomic molecule, and for any mode to first order in the change of mass. For the mode at 584 cm⁻¹ (A) with ¹⁸O that is 584.0 × [√(1 − 0.839 × 0.1111) − 1] = -27.89 cm⁻¹, against -26.66 from the whole matrix. The shifts are harmonic, and leave out the change of volume and the disorder of a mixture of isotopes.

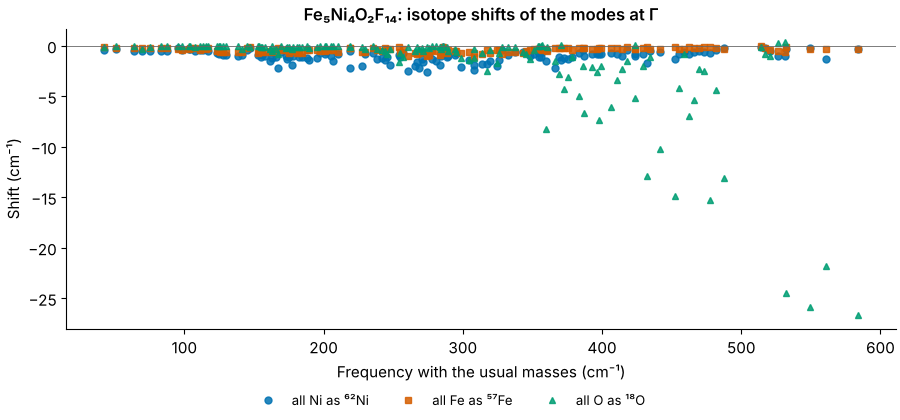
How far each real mode at Γ of ordering F1-420 (P1) moves when all atoms of one element are given another isotope's mass.

## Ordering F1-718 (P1)

It stands for 44% of the polymorph at 300 K. Its modes are its own, so what follows isn't averaged with other orderings.

The modes are from r²SCAN+rVV10 with a Hubbard U of 2.67 eV on Fe and 3.56 eV on Ni, in our DFT code. The log of the vibrations tells of the spins and the U.

Changing an isotope changes the masses and leaves the force constants alone, so the shifts show which atoms each line belongs to. The dynamical matrix was built again from the force constants that were calculated for the vibrations at Γ, with each of the elements below in turn given another mass, and modes were paired by the overlap of their eigenvectors. A star marks a pair whose squared overlap is under 0.7, where the new mass mixes neighbouring modes and the shift means little. The masses are physical constants.

| Element | Usual mass (amu) | Substituted mass (amu) |
| --- | --- | --- |
| Fe | 55.845 | 56.935 |
| Ni | 58.693 | 61.928 |
| O | 15.999 | 17.999 |

| cm⁻¹ | Symmetry | Fe's share (%), and shift with ⁵⁷Fe (cm⁻¹) | Ni's share (%), and shift with ⁶²Ni (cm⁻¹) | O's share (%), and shift with ¹⁸O (cm⁻¹) |
| --- | --- | --- | --- | --- |
| 42.3 | A | 32, -0.13 | 32, -0.37 | 5, -0.14 |
| 51.0 | A | 40, -0.20 | 22, -0.31 | 0, -0.01 |
| 66.7 | A | 31, -0.20 | 26, -0.48 | 1, -0.04 |
| 72.2 | A | 32, -0.22 | 29, -0.57 | 6, -0.29 |
| 77.0 | A | 24, -0.18 | 25, -0.52 | 3, -0.15 |
| 85.7 | A | 28, -0.25 | 14, -0.34 | 1, -0.06 |
| 87.5 | A | 29, -0.24 | 14, -0.33 | 1, -0.07 |
| 96.0 | A | 42, -0.39 | 22, -0.59 | 1, -0.04 |
| 98.9 | A | 26, -0.26 | 7, -0.19 | 0, -0.01 |
| 104.2 | A | 27, -0.27 | 10, -0.31 | 0, -0.01 |
| 104.4 | A | 35, -0.35 | 10, -0.27 | 0, -0.01 |
| 110.9 | A | 16, -0.18 | 15, -0.45 | 3, -0.22 |
| 112.7 | A | 18, -0.20 | 14, -0.44 | 0, -0.03 |
| 114.3 | A | 34, -0.39 | 12, -0.39 | 0, -0.03 |
| 115.6 | A | 19, -0.21 | 10, -0.32 | 1, -0.04 |
| 116.6 | A | 13, -0.14 | 18, -0.55 | 0, -0.03 |
| 123.5 | A | 43, -0.53 | 25, -0.87 | 1, -0.08 |
| 124.5 | A | 39, -0.46 | 23, -0.74 | 1, -0.06 |
| 128.6 | A | 38, -0.49 | 23, -0.92* | 1, -0.04 |
| 128.9 | A | 41, -0.52 | 29, -0.95* | 1, -0.08 |
| 131.5 | A | 32, -0.40 | 33, -1.18 | 1, -0.08 |
| 140.0 | A | 35, -0.47 | 33, -1.26 | 1, -0.12 |
| 142.1 | A | 52, -0.71 | 13, -0.50 | 4, -0.35 |
| 145.5 | A | 22, -0.32 | 11, -0.45 | 1, -0.05 |
| 148.7 | A | 18, -0.27 | 15, -0.65 | 1, -0.10 |
| 150.3 | A | 25, -0.38 | 9, -0.40 | 1, -0.06 |
| 151.7 | A | 41, -0.58 | 11, -0.42 | 0, -0.04 |
| 154.6 | A | 53, -0.79 | 17, -0.74 | 1, -0.10 |
| 157.1 | A | 40, -0.60 | 16, -0.80 | 2, -0.21 |
| 159.0 | A | 33, -0.52 | 31, -1.45 | 4, -0.45 |
| 159.6 | A | 24, -0.38 | 33, -1.53* | 3, -0.30 |
| 159.9 | A | 37, -0.56 | 34, -1.35 | 6, -0.62 |
| 162.9 | A | 43, -0.68 | 18, -0.77 | 2, -0.18 |
| 164.0 | A | 19, -0.29 | 20, -0.94 | 1, -0.10 |
| 167.5 | A | 18, -0.35 | 15, -0.57 | 1, -0.13 |
| 167.6 | A | 40, -0.71 | 29, -1.31 | 3, -0.36 |
| 168.3 | A | 52, -0.74 | 21, -0.89 | 4, -0.38 |
| 170.2 | A | 28, -0.45 | 13, -0.61 | 1, -0.12 |
| 176.2 | A | 41, -0.71 | 27, -1.29 | 0, -0.05 |
| 178.0 | A | 34, -0.60 | 11, -0.52 | 0, -0.05 |
| 178.7 | A | 36, -0.58 | 12, -0.57 | 1, -0.08 |
| 180.4 | A | 31, -0.54 | 18, -0.95 | 1, -0.08 |
| 184.5 | A | 23, -0.41 | 21, -1.10 | 1, -0.11 |
| 188.3 | A | 33, -0.60 | 35, -1.77 | 2, -0.21 |
| 190.4 | A | 19, -0.36 | 28, -1.58 | 1, -0.13 |
| 193.3 | A | 16, -0.30 | 21, -1.20 | 1, -0.11 |
| 195.6 | A | 21, -0.44 | 54, -3.19* | 1, -0.14 |
| 195.9 | A | 25, -0.40 | 28, -0.88 | 1, -0.09 |
| 198.9 | A | 19, -0.37 | 16, -0.84 | 0, -0.02 |
| 201.2 | A | 23, -0.44 | 14, -0.78 | 1, -0.10 |
| 204.4 | A | 17, -0.33 | 18, -0.96 | 1, -0.14 |
| 206.5 | A | 28, -0.57 | 21, -1.16 | 1, -0.10 |
| 209.2 | A | 26, -0.52 | 18, -0.98 | 1, -0.08 |
| 216.1 | A | 12, -0.25 | 24, -1.50 | 0, -0.04 |
| 219.5 | A | 11, -0.24 | 17, -0.86 | 1, -0.11 |
| 224.8 | A | 14, -0.31 | 17, -1.05 | 2, -0.23 |
| 228.8 | A | 9, -0.19 | 14, -0.93 | 1, -0.16 |
| 231.9 | A | 11, -0.27 | 30, -1.95 | 2, -0.34 |
| 232.6 | A | 13, -0.29 | 9, -0.57 | 2, -0.25 |
| 235.0 | A | 19, -0.41 | 29, -1.76 | 2, -0.26 |
| 238.4 | A | 14, -0.31 | 17, -1.05 | 5, -0.69 |
| 240.2 | A | 10, -0.24 | 20, -1.23 | 3, -0.40 |
| 244.5 | A | 24, -0.57 | 16, -1.11 | 5, -0.77 |
| 248.1 | A | 28, -0.67 | 22, -1.54 | 3, -0.46 |
| 250.8 | A | 8, -0.20 | 16, -1.04 | 7, -1.10 |
| 252.2 | A | 20, -0.50 | 26, -1.66 | 3, -0.48 |
| 260.5 | A | 41, -1.04 | 32, -2.20 | 3, -0.52 |
| 262.8 | A | 35, -0.88 | 21, -1.50 | 3, -0.46 |
| 265.5 | A | 21, -0.55 | 32, -2.27 | 2, -0.39 |
| 268.9 | A | 28, -0.75 | 26, -2.22 | 1, -0.26 |
| 269.5 | A | 25, -0.66 | 27, -2.11* | 1, -0.14 |
| 270.3 | A | 24, -0.62 | 30, -1.73* | 2, -0.27 |
| 273.8 | A | 21, -0.58 | 18, -1.37 | 3, -0.61 |
| 274.8 | A | 37, -0.96 | 39, -2.91 | 2, -0.30 |
| 276.1 | A | 16, -0.43 | 13, -0.80 | 0, -0.01 |
| 278.0 | A | 2, -0.06 | 10, -0.60 | 1, -0.13 |
| 280.1 | A | 20, -0.63 | 10, -0.85 | 3, -0.72 |
| 281.7 | A | 20, -0.49 | 12, -0.83 | 3, -0.49 |
| 284.1 | A | 15, -0.49 | 10, -1.64* | 1, -0.18 |
| 286.0 | A | 44, -1.13 | 25, -1.42* | 1, -0.13 |
| 288.0 | A | 22, -0.63 | 20, -1.18 | 1, -0.11 |
| 289.8 | A | 22, -0.61 | 28, -2.14 | 6, -1.12 |
| 292.5 | A | 17, -0.45 | 10, -0.65 | 1, -0.17 |
| 297.8 | A | 13, -0.39 | 22, -1.71 | 4, -0.91 |
| 300.0 | A | 11, -0.31 | 23, -1.78 | 3, -0.59 |
| 305.0 | A | 22, -0.64 | 25, -2.06 | 5, -1.15 |
| 306.7 | A | 47, -1.42 | 24, -1.89 | 1, -0.12 |
| 310.6 | A | 10, -0.28 | 30, -2.42 | 11, -2.13 |
| 311.3 | A | 43, -1.31 | 33, -2.66 | 2, -0.43 |
| 316.8 | A | 14, -0.42 | 11, -0.85 | 0, -0.02 |
| 321.3 | A | 21, -0.63 | 18, -1.53 | 1, -0.21 |
| 323.7 | A | 17, -0.53 | 23, -2.43 | 2, -0.43 |
| 326.8 | A | 21, -0.65 | 21, -1.35 | 1, -0.30 |
| 330.0 | A | 15, -0.46 | 13, -1.06 | 1, -0.27 |
| 333.8 | A | 20, -0.62 | 7, -0.56 | 1, -0.16 |
| 337.9 | A | 24, -0.74 | 5, -0.46 | 0, -0.12 |
| 342.7 | A | 26, -0.86 | 6, -0.52 | 0, -0.14 |
| 346.4 | A | 16, -0.54 | 7, -0.63 | 1, -0.23 |
| 348.1 | A | 16, -0.53 | 4, -0.37 | 2, -1.04 |
| 350.4 | A | 9, -0.31 | 7, -0.65 | 1, -0.30 |
| 351.7 | A | 12, -0.39 | 4, -0.33 | 0, -0.04 |
| 354.2 | A | 15, -0.51 | 4, -0.39 | 2, 0.04 |
| 357.2 | A | 14, -0.50 | 9, -0.85 | 1, 0.01 |
| 358.8 | A | 8, -0.37 | 11, -1.05 | 26, -8.93* |
| 359.4 | A | 13, -0.36 | 9, -0.83 | 12, -0.52* |
| 365.4 | A | 5, -0.18 | 18, -1.86 | 1, -0.46* |
| 366.2 | A | 5, -0.18 | 12, -0.99 | 6, -0.06* |
| 368.1 | A | 6, -0.20 | 12, -1.04 | 23, -6.59* |
| 370.6 | A | 11, -0.39 | 15, -1.40 | 3, -1.81* |
| 374.9 | A | 12, -0.42 | 12, -1.05 | 8, 0.82* |
| 377.0 | A | 8, -0.27 | 9, -0.91 | 18, -4.51* |
| 380.6 | A | 5, -0.17 | 10, -1.02 | 45, -12.44* |
| 381.2 | A | 4, -0.15 | 12, -1.11 | 8, 0.35* |
| 387.4 | A | 6, -0.23 | 7, -0.71 | 28, -8.53* |
| 394.0 | A | 7, -0.28 | 6, -0.59 | 16, -6.29 |
| 397.6 | A | 7, -0.26 | 9, -0.92 | 5, -2.16* |
| 398.4 | A | 9, -0.35 | 5, -0.53 | 10, -1.30 |
| 404.9 | A | 6, -0.23 | 8, -0.82 | 12, -0.55* |
| 408.8 | A | 8, -0.33 | 5, -0.54 | 18, -8.97* |
| 411.1 | A | 5, -0.18 | 8, -0.85 | 23, -3.04* |
| 414.2 | A | 10, -0.38 | 7, -0.70 | 5, -0.89 |
| 421.1 | A | 8, -0.31 | 8, -0.94 | 3, -0.59 |
| 421.3 | A | 6, -0.23 | 7, -0.68 | 12, -3.63 |
| 425.1 | A | 7, -0.29 | 6, -0.66 | 6, -2.74* |
| 429.0 | A | 7, -0.28 | 3, -0.42 | 10, -1.74* |
| 430.9 | A | 9, -0.34 | 7, -0.69 | 4, -1.22 |
| 440.4 | A | 5, -0.23 | 9, -1.10 | 58, -14.22* |
| 441.8 | A | 9, -0.37 | 4, -0.49 | 38, -8.77 |
| 449.2 | A | 8, -0.32 | 7, -0.80 | 55, -12.16 |
| 455.3 | A | 7, -0.31 | 7, -0.82 | 8, -1.45* |
| 458.6 | A | 7, -0.32 | 3, -0.41 | 10, -4.85* |
| 460.4 | A | 5, -0.20 | 5, -0.58 | 8, -2.01 |
| 468.2 | A | 4, -0.21 | 4, -0.48 | 8, -0.46* |
| 468.5 | A | 7, -0.28 | 4, -0.42 | 34, -8.10* |
| 471.4 | A | 3, -0.14 | 4, -0.47 | 5, -0.32* |
| 477.6 | A | 3, -0.12 | 6, -0.76 | 40, -14.53* |
| 486.1 | A | 4, -0.17 | 2, -0.23 | 64, -12.42* |
| 491.5 | A | 9, -0.43 | 2, -0.29 | 62, -15.13 |
| 512.9 | A | 1, -0.05 | 1, -0.16 | 0, 0.00 |
| 516.2 | A | 4, -0.21 | 3, -0.37 | 1, -0.14 |
| 520.4 | A | 8, -0.38 | 6, -0.76 | 1, -0.25* |
| 525.7 | A | 10, -0.49 | 9, -1.19 | 8, -0.03 |
| 526.7 | A | 3, -0.12 | 3, -0.34 | 71, -22.94 |
| 531.5 | A | 16, -0.83 | 6, -0.85 | 0, -0.05 |
| 544.3 | A | 4, -0.20 | 4, -0.50 | 78, -23.69* |
| 566.0 | A | 1, -0.08 | 3, -0.43 | 88, -28.09 |
| 571.6 | A | 8, -0.41 | 6, -0.87 | 67, -20.47 |

For a small change of mass, or a mode that the element dominates, and unless the mode mixes with a near one of its own symmetry, a shift is close to ω[√(1 − s(1 − m/m′)) − 1], where m and m′ are the two masses and s is the element's share of the kinetic energy. That is exact for a diatomic molecule, and for any mode to first order in the change of mass. For the mode at 566 cm⁻¹ (A) with ¹⁸O that is 566.0 × [√(1 − 0.879 × 0.1111) − 1] = -28.35 cm⁻¹, against -28.09 from the whole matrix. The shifts are harmonic, and leave out the change of volume and the disorder of a mixture of isotopes.

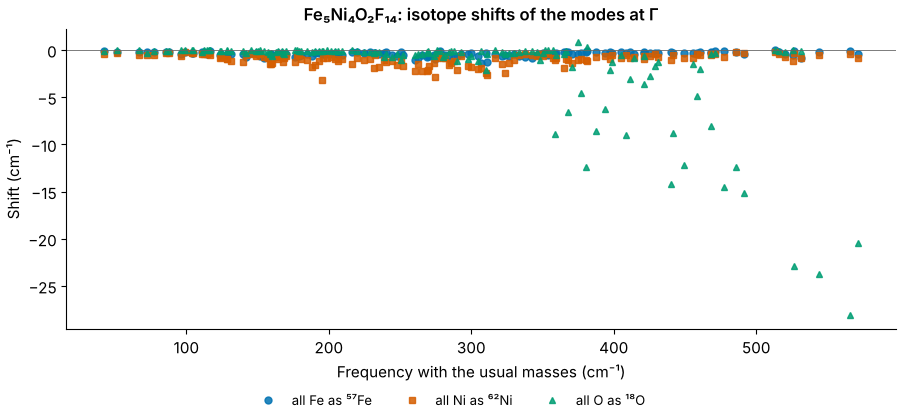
How far each real mode at Γ of ordering F1-718 (P1) moves when all atoms of one element are given another isotope's mass.
